# Photoelasticity: Zn3BP3O12, polymorph S1

The nominal charges in Zn3BP3O12 are Zn +2, B +3, P +5 and O -2.

The modes are from r²SCAN+rVV10, and the response to a field from r²SCAN, in our DFT code.

A strain changes the refractive indices. The photoelastic tensor p is the slope of the inverse of ε∞ against the strain.

The relaxed cell was strained in each of the six ways, in both senses, with the atoms held at their fractional places. The stress in GPa, positive in tension, and the forces in eV/Å are from r²SCAN+rVV10 on a mesh of 5×4×3 k-points. ε∞ is from r²SCAN on a mesh of 3×3×3. Shears are engineering strains, and tensors are listed as xx, yy, zz, yz, xz and xy. Our DFT code returned:

```
strain xx +1%
stress 3.0783 1.2644 1.3760 0.0000 -0.0873 0.0000
ε∞ 2.841645 2.842724 2.827555 0.000000 0.005164 0.000000
B1 -0.07650 0.04669 0.05977
B2 -0.07650 -0.04669 0.05977
O1 -0.01217 0.07750 -0.09017
O2 -0.04722 0.02895 -0.05946
O3 0.18150 -0.09771 0.01837
O4 -0.00342 -0.04009 0.03478
O5 0.17407 0.13849 -0.07377
O6 -0.17851 0.08030 0.13429
O7 -0.40553 -0.17868 0.09216
O8 0.15822 0.03905 0.09208
O9 0.16129 -0.05653 -0.07443
O10 0.21422 -0.11707 0.07945
O11 -0.26748 0.00480 -0.10493
O12 0.06171 -0.06508 0.01656
O13 -0.00342 0.04008 0.03478
O14 0.16129 0.05653 -0.07443
O15 0.18149 0.09771 0.01837
O16 -0.01216 -0.07751 -0.09018
O17 0.06171 0.06508 0.01656
O18 -0.40553 0.17868 0.09217
O19 -0.17851 -0.08030 0.13429
O20 0.21423 0.11707 0.07945
O21 -0.04722 -0.02895 -0.05946
O22 0.15822 -0.03905 0.09209
O23 -0.26748 -0.00480 -0.10494
O24 0.17407 -0.13849 -0.07378
P1 -0.00578 -0.09151 0.09555
P2 0.15750 0.16674 -0.07689
P3 -0.01325 0.04820 -0.00815
P4 -0.00578 0.09151 0.09555
P5 -0.01325 -0.04821 -0.00815
P6 0.15750 -0.16674 -0.07689
Zn1 0.06878 -0.05119 -0.01009
Zn2 -0.08275 0.00354 -0.02862
Zn3 -0.08467 0.00736 -0.09648
Zn4 0.06878 0.05119 -0.01009
Zn5 -0.08467 -0.00735 -0.09647
Zn6 -0.08275 -0.00354 -0.02862

strain xx -1%
stress -3.2549 -1.3429 -1.4600 0.0000 0.0877 0.0000
ε∞ 2.820390 2.842210 2.825852 0.000000 0.006678 0.000000
B1 0.08674 -0.05863 -0.07095
B2 0.08674 0.05864 -0.07095
O1 0.00126 -0.07784 0.08537
O2 0.05865 -0.02539 0.06248
O3 -0.20281 0.10354 -0.01406
O4 -0.00759 0.03775 -0.04080
O5 -0.17033 -0.15163 0.07716
O6 0.18091 -0.08235 -0.13833
O7 0.43323 0.19509 -0.09993
O8 -0.15904 -0.04063 -0.09400
O9 -0.16578 0.06174 0.07948
O10 -0.21855 0.12353 -0.08376
O11 0.27840 -0.00226 0.11830
O12 -0.05946 0.06207 -0.01501
O13 -0.00759 -0.03775 -0.04080
O14 -0.16579 -0.06174 0.07948
O15 -0.20281 -0.10354 -0.01406
O16 0.00126 0.07784 0.08536
O17 -0.05946 -0.06207 -0.01502
O18 0.43323 -0.19509 -0.09993
O19 0.18091 0.08234 -0.13833
O20 -0.21855 -0.12354 -0.08376
O21 0.05866 0.02539 0.06248
O22 -0.15904 0.04063 -0.09400
O23 0.27840 0.00226 0.11830
O24 -0.17033 0.15163 0.07716
P1 0.00376 0.10088 -0.10986
P2 -0.18082 -0.18886 0.08261
P3 0.01697 -0.05172 0.01368
P4 0.00376 -0.10087 -0.10986
P5 0.01697 0.05173 0.01369
P6 -0.18081 0.18886 0.08261
Zn1 -0.08305 0.05615 0.01044
Zn2 0.09644 -0.00445 0.03285
Zn3 0.09107 -0.00726 0.10437
Zn4 -0.08305 -0.05616 0.01044
Zn5 0.09106 0.00726 0.10437
Zn6 0.09644 0.00446 0.03285

strain yy +1%
stress 1.2619 3.5947 1.0529 0.0000 -0.0599 0.0000
ε∞ 2.830966 2.858674 2.824615 0.000000 0.006132 0.000000
B1 0.08364 -0.12912 0.01706
B2 0.08364 0.12912 0.01706
O1 -0.07040 0.12742 -0.08340
O2 0.05509 0.09437 -0.05382
O3 0.02307 -0.15683 0.05095
O4 -0.05603 -0.27659 -0.16038
O5 0.11149 0.14951 -0.08909
O6 -0.05601 -0.07387 0.02657
O7 -0.09989 -0.08076 -0.00767
O8 0.02079 0.00845 0.03168
O9 0.06495 0.15824 -0.12913
O10 0.12945 -0.15127 0.06903
O11 0.00325 -0.03004 0.02968
O12 0.16752 -0.51631 0.08205
O13 -0.05603 0.27659 -0.16038
O14 0.06495 -0.15824 -0.12914
O15 0.02306 0.15683 0.05096
O16 -0.07040 -0.12742 -0.08340
O17 0.16751 0.51632 0.08205
O18 -0.09989 0.08075 -0.00767
O19 -0.05601 0.07386 0.02658
O20 0.12946 0.15126 0.06903
O21 0.05509 -0.09437 -0.05382
O22 0.02078 -0.00845 0.03168
O23 0.00325 0.03004 0.02967
O24 0.11149 -0.14951 -0.08909
P1 -0.35239 0.30001 -0.08445
P2 0.02867 0.08213 0.14430
P3 -0.08782 -0.00229 0.00099
P4 -0.35239 -0.30001 -0.08444
P5 -0.08782 0.00228 0.00099
P6 0.02867 -0.08213 0.14430
Zn1 -0.02362 0.05089 0.10501
Zn2 0.06550 -0.07942 0.03831
Zn3 -0.00725 0.06744 0.01230
Zn4 -0.02363 -0.05088 0.10502
Zn5 -0.00725 -0.06744 0.01230
Zn6 0.06550 0.07942 0.03831

strain yy -1%
stress -1.3456 -3.8124 -1.1193 0.0000 0.0606 0.0000
ε∞ 2.831089 2.826669 2.828859 0.000000 0.005784 0.000000
B1 -0.09183 0.15096 -0.02369
B2 -0.09183 -0.15096 -0.02369
O1 0.07195 -0.12966 0.08338
O2 -0.06001 -0.10192 0.06195
O3 -0.02377 0.15918 -0.05248
O4 0.06163 0.28558 0.17268
O5 -0.11813 -0.14208 0.09564
O6 0.05234 0.09047 -0.01738
O7 0.09942 0.07705 0.00982
O8 -0.01959 -0.00693 -0.02924
O9 -0.06530 -0.18197 0.13759
O10 -0.13447 0.15590 -0.07084
O11 -0.00463 0.03169 -0.02975
O12 -0.18091 0.55085 -0.08821
O13 0.06162 -0.28558 0.17268
O14 -0.06530 0.18197 0.13759
O15 -0.02377 -0.15919 -0.05249
O16 0.07195 0.12966 0.08338
O17 -0.18092 -0.55085 -0.08821
O18 0.09942 -0.07705 0.00983
O19 0.05234 -0.09047 -0.01738
O20 -0.13447 -0.15590 -0.07084
O21 -0.06001 0.10192 0.06195
O22 -0.01960 0.00693 -0.02924
O23 -0.00464 -0.03169 -0.02975
O24 -0.11813 0.14208 0.09564
P1 0.38095 -0.33367 0.09115
P2 -0.03268 -0.08089 -0.15838
P3 0.10127 0.00837 -0.00563
P4 0.38095 0.33367 0.09115
P5 0.10127 -0.00837 -0.00564
P6 -0.03268 0.08089 -0.15838
Zn1 0.02748 -0.06206 -0.11873
Zn2 -0.07272 0.08899 -0.04281
Zn3 0.00900 -0.08365 -0.01506
Zn4 0.02749 0.06206 -0.11873
Zn5 0.00900 0.08365 -0.01506
Zn6 -0.07272 -0.08899 -0.04281

strain zz +1%
stress 1.3728 1.0468 3.4237 0.0000 0.2122 0.0000
ε∞ 2.831408 2.839952 2.840823 0.000000 0.007115 0.000000
B1 -0.05887 0.01531 -0.12508
B2 -0.05888 -0.01531 -0.12508
O1 -0.14116 0.16893 -0.32356
O2 0.01844 0.02424 -0.12791
O3 -0.08787 -0.12886 0.26610
O4 -0.04523 -0.12204 -0.09682
O5 0.03714 0.01947 -0.05475
O6 -0.18227 0.09380 0.29234
O7 -0.01092 0.02321 -0.05173
O8 0.15935 0.08503 0.31392
O9 0.06338 -0.04878 -0.16785
O10 0.08750 0.01014 0.07754
O11 -0.16013 -0.05139 0.08576
O12 -0.00296 -0.01400 0.00582
O13 -0.04523 0.12204 -0.09682
O14 0.06338 0.04879 -0.16785
O15 -0.08787 0.12886 0.26610
O16 -0.14116 -0.16893 -0.32357
O17 -0.00296 0.01400 0.00582
O18 -0.01091 -0.02322 -0.05173
O19 -0.18227 -0.09380 0.29234
O20 0.08750 -0.01013 0.07754
O21 0.01844 -0.02423 -0.12791
O22 0.15934 -0.08503 0.31392
O23 -0.16013 0.05139 0.08576
O24 0.03715 -0.01947 -0.05475
P1 0.29408 -0.10100 -0.01780
P2 -0.12376 -0.17958 -0.12610
P3 0.23729 0.04015 0.03746
P4 0.29407 0.10100 -0.01780
P5 0.23729 -0.04015 0.03746
P6 -0.12376 0.17958 -0.12610
Zn1 -0.06586 -0.05688 0.02534
Zn2 -0.00988 0.06079 0.01968
Zn3 -0.00827 -0.08904 -0.03234
Zn4 -0.06586 0.05688 0.02534
Zn5 -0.00827 0.08904 -0.03233
Zn6 -0.00988 -0.06079 0.01968

strain zz -1%
stress -1.4634 -1.1256 -3.6037 0.0000 -0.2265 0.0000
ε∞ 2.830617 2.844967 2.813001 0.000000 0.004828 0.000000
B1 0.06007 -0.02177 0.15388
B2 0.06007 0.02178 0.15387
O1 0.14952 -0.18328 0.33867
O2 -0.01981 -0.02146 0.12581
O3 0.09500 0.14225 -0.28485
O4 0.05219 0.12475 0.09811
O5 -0.03750 -0.01946 0.05451
O6 0.19387 -0.10145 -0.30480
O7 0.00662 -0.02702 0.05595
O8 -0.17443 -0.09030 -0.32906
O9 -0.06299 0.05148 0.16919
O10 -0.08625 -0.01782 -0.07621
O11 0.16884 0.05897 -0.10666
O12 0.00554 0.01024 -0.00388
O13 0.05218 -0.12475 0.09811
O14 -0.06299 -0.05148 0.16919
O15 0.09500 -0.14225 -0.28485
O16 0.14952 0.18328 0.33867
O17 0.00554 -0.01024 -0.00388
O18 0.00662 0.02702 0.05596
O19 0.19387 0.10144 -0.30479
O20 -0.08625 0.01782 -0.07621
O21 -0.01980 0.02147 0.12581
O22 -0.17444 0.09030 -0.32907
O23 0.16884 -0.05897 -0.10667
O24 -0.03750 0.01946 0.05451
P1 -0.31510 0.11212 0.02448
P2 0.13422 0.19338 0.13890
P3 -0.25924 -0.04311 -0.04317
P4 -0.31510 -0.11212 0.02448
P5 -0.25924 0.04311 -0.04317
P6 0.13422 -0.19338 0.13890
Zn1 0.07082 0.06369 -0.02254
Zn2 0.00936 -0.06611 -0.02132
Zn3 0.00927 0.09589 0.03301
Zn4 0.07082 -0.06369 -0.02255
Zn5 0.00927 -0.09589 0.03301
Zn6 0.00936 0.06611 -0.02132

strain yz +2%
stress -0.0427 -0.0612 -0.0800 2.8176 0.0052 -0.2307
ε∞ 2.831242 2.843006 2.827222 0.017327 0.005957 -0.000504
B1 -0.03667 -0.01251 0.01987
B2 0.03425 -0.01588 -0.02260
O1 0.21145 -0.26522 0.41847
O2 -0.14362 -0.20842 0.10467
O3 0.20934 0.19330 -0.37314
O4 -0.10929 -0.34964 -0.31203
O5 -0.13453 -0.21408 0.08792
O6 -0.15208 0.11378 0.22887
O7 0.07899 -0.00076 0.01037
O8 0.15991 0.18234 0.25953
O9 0.17483 -0.33173 -0.05713
O10 -0.19636 0.15603 -0.05377
O11 -0.00328 0.06040 -0.15036
O12 -0.03499 0.17388 -0.10220
O13 0.12255 -0.38338 0.33656
O14 -0.18270 -0.33506 0.08072
O15 -0.19679 0.18564 0.35101
O16 -0.19861 -0.24987 -0.39120
O17 0.03465 0.17368 0.10735
O18 -0.08177 0.00896 0.00300
O19 0.16185 0.10687 -0.23817
O20 0.18935 0.15721 0.05738
O21 0.13567 -0.19469 -0.09794
O22 -0.17093 0.18091 -0.26661
O23 0.00165 0.05571 0.14416
O24 0.13042 -0.21019 -0.08900
P1 0.34566 -0.17616 -0.21420
P2 -0.59784 0.28160 -0.44620
P3 0.58507 0.05157 0.07236
P4 -0.34953 -0.18555 0.23134
P5 -0.59650 0.05293 -0.09326
P6 0.59960 0.26194 0.42122
Zn1 0.00746 0.24720 -0.11803
Zn2 -0.14974 0.10207 0.08030
Zn3 0.10985 0.02458 -0.17987
Zn4 0.00493 0.24160 0.10283
Zn5 -0.11017 0.01304 0.17492
Zn6 0.14793 0.10790 -0.08708

strain yz -2%
stress -0.0427 -0.0612 -0.0800 -2.8176 0.0052 0.2307
ε∞ 2.831242 2.843006 2.827222 -0.017327 0.005957 0.000504
B1 0.03426 0.01588 -0.02260
B2 -0.03667 0.01251 0.01987
O1 -0.19861 0.24987 -0.39120
O2 0.13567 0.19470 -0.09795
O3 -0.19679 -0.18564 0.35101
O4 0.12256 0.38338 0.33656
O5 0.13042 0.21019 -0.08900
O6 0.16185 -0.10687 -0.23817
O7 -0.08177 -0.00896 0.00299
O8 -0.17093 -0.18092 -0.26661
O9 -0.18270 0.33507 0.08073
O10 0.18934 -0.15721 0.05738
O11 0.00165 -0.05571 0.14416
O12 0.03466 -0.17368 0.10735
O13 -0.10930 0.34964 -0.31203
O14 0.17482 0.33173 -0.05714
O15 0.20934 -0.19330 -0.37314
O16 0.21145 0.26522 0.41847
O17 -0.03499 -0.17388 -0.10220
O18 0.07899 0.00076 0.01037
O19 -0.15208 -0.11378 0.22887
O20 -0.19636 -0.15603 -0.05377
O21 -0.14362 0.20843 0.10467
O22 0.15991 -0.18234 0.25953
O23 -0.00328 -0.06040 -0.15036
O24 -0.13453 0.21408 0.08792
P1 -0.34952 0.18555 0.23134
P2 0.59961 -0.26194 0.42122
P3 -0.59650 -0.05293 -0.09326
P4 0.34566 0.17615 -0.21419
P5 0.58507 -0.05157 0.07235
P6 -0.59784 -0.28160 -0.44620
Zn1 0.00492 -0.24161 0.10283
Zn2 0.14793 -0.10790 -0.08708
Zn3 -0.11017 -0.01304 0.17493
Zn4 0.00745 -0.24720 -0.11803
Zn5 0.10985 -0.02458 -0.17987
Zn6 -0.14974 -0.10206 0.08030

strain xz +2%
stress -0.2461 -0.1615 0.3396 0.0000 3.2505 0.0000
ε∞ 2.831983 2.842592 2.830577 0.000000 0.022957 0.000000
B1 0.15317 0.01648 -0.16395
B2 0.15317 -0.01648 -0.16395
O1 -0.24860 0.19095 -0.37316
O2 -0.18621 -0.14599 0.02746
O3 0.12156 0.15989 -0.12274
O4 -0.02262 -0.11621 -0.16112
O5 -0.19041 -0.14198 0.16616
O6 0.38285 -0.18182 -0.51047
O7 0.18403 0.06765 -0.11732
O8 0.29071 0.13574 0.40399
O9 -0.21634 0.17150 0.17044
O10 0.19073 -0.12827 0.20807
O11 -0.21459 -0.00452 -0.39907
O12 0.06061 -0.08647 0.05164
O13 -0.02263 0.11621 -0.16112
O14 -0.21634 -0.17150 0.17044
O15 0.12155 -0.15989 -0.12275
O16 -0.24860 -0.19095 -0.37316
O17 0.06061 0.08647 0.05164
O18 0.18403 -0.06765 -0.11732
O19 0.38285 0.18181 -0.51047
O20 0.19074 0.12827 0.20807
O21 -0.18620 0.14599 0.02745
O22 0.29070 -0.13574 0.40399
O23 -0.21459 0.00452 -0.39908
O24 -0.19041 0.14198 0.16616
P1 0.16068 0.35765 0.58005
P2 -0.15504 -0.49823 -0.26521
P3 -0.09727 0.52708 0.62529
P4 0.16068 -0.35765 0.58005
P5 -0.09727 -0.52708 0.62529
P6 -0.15503 0.49823 -0.26521
Zn1 -0.01874 0.00040 -0.10983
Zn2 -0.03296 -0.06251 0.02751
Zn3 -0.16157 0.07461 -0.03771
Zn4 -0.01873 -0.00040 -0.10983
Zn5 -0.16157 -0.07461 -0.03771
Zn6 -0.03297 0.06251 0.02751

strain xz -2%
stress 0.1032 0.0798 -0.5380 0.0000 -3.2713 0.0000
ε∞ 2.831061 2.843006 2.823660 0.000000 -0.010981 0.000000
B1 -0.14558 -0.02514 0.15355
B2 -0.14558 0.02514 0.15355
O1 0.25136 -0.20482 0.39147
O2 0.18183 0.14727 -0.02054
O3 -0.11650 -0.14239 0.10873
O4 0.02474 0.11382 0.15752
O5 0.18255 0.13681 -0.16007
O6 -0.35691 0.16694 0.47418
O7 -0.17943 -0.06662 0.11917
O8 -0.30951 -0.14676 -0.43313
O9 0.20369 -0.15630 -0.16594
O10 -0.20124 0.13031 -0.21552
O11 0.25751 0.00151 0.42879
O12 -0.05803 0.08516 -0.04887
O13 0.02474 -0.11382 0.15752
O14 0.20370 0.15630 -0.16594
O15 -0.11650 0.14239 0.10873
O16 0.25136 0.20482 0.39147
O17 -0.05804 -0.08517 -0.04887
O18 -0.17942 0.06662 0.11917
O19 -0.35691 -0.16693 0.47418
O20 -0.20124 -0.13031 -0.21553
O21 0.18183 -0.14726 -0.02054
O22 -0.30951 0.14676 -0.43313
O23 0.25751 -0.00151 0.42879
O24 0.18255 -0.13681 -0.16007
P1 -0.21049 -0.33980 -0.59695
P2 0.17319 0.49788 0.28212
P3 0.07147 -0.52578 -0.61598
P4 -0.21049 0.33980 -0.59694
P5 0.07147 0.52577 -0.61598
P6 0.17319 -0.49787 0.28212
Zn1 0.02274 0.00409 0.11394
Zn2 0.03511 0.06090 -0.02315
Zn3 0.17349 -0.06874 0.05070
Zn4 0.02274 -0.00409 0.11394
Zn5 0.17349 0.06874 0.05070
Zn6 0.03511 -0.06090 -0.02315

strain xy +2%
stress -0.0646 -0.0928 -0.0388 -0.2306 0.0061 3.0336
ε∞ 2.831605 2.842978 2.827038 -0.000558 0.005924 0.016025
B1 0.05366 0.13973 0.00624
B2 -0.06032 0.14849 -0.01530
O1 0.19039 -0.20107 0.19494
O2 0.10770 0.11359 -0.09368
O3 -0.24455 0.04251 0.15943
O4 -0.13680 -0.15922 -0.10168
O5 0.36490 0.31189 -0.12847
O6 0.19373 -0.16289 -0.16920
O7 -0.39631 -0.28606 0.05204
O8 0.12278 0.12169 0.13562
O9 -0.11556 0.24366 0.14742
O10 -0.34444 0.33490 -0.16472
O11 -0.03259 -0.06828 0.00419
O12 -0.22639 0.37980 -0.03892
O13 0.14149 -0.16922 0.10605
O14 0.10514 0.23172 -0.13389
O15 0.23568 0.02551 -0.16348
O16 -0.18686 -0.18946 -0.18824
O17 0.22095 0.35976 0.03718
O18 0.43484 -0.30487 -0.05721
O19 -0.18396 -0.15881 0.16116
O20 0.31596 0.31047 0.15345
O21 -0.11239 0.12198 0.10732
O22 -0.12542 0.12060 -0.13845
O23 0.03453 -0.06810 0.00010
O24 -0.39232 0.34109 0.14372
P1 -0.11003 -0.65101 0.30698
P2 0.42185 -0.02434 -0.47296
P3 0.10854 -0.23109 0.55480
P4 0.14861 -0.64504 -0.30770
P5 -0.07657 -0.22307 -0.55150
P6 -0.44339 0.01358 0.46244
Zn1 -0.06480 -0.08484 0.04220
Zn2 -0.03401 0.16582 -0.09481
Zn3 -0.00958 0.02021 0.06605
Zn4 0.06038 -0.09065 -0.04658
Zn5 0.00904 0.01963 -0.06594
Zn6 0.02613 0.15139 0.09144

strain xy -2%
stress -0.0646 -0.0928 -0.0388 0.2306 0.0061 -3.0336
ε∞ 2.831605 2.842978 2.827038 0.000558 0.005924 -0.016025
B1 -0.06031 -0.14849 -0.01530
B2 0.05366 -0.13973 0.00624
O1 -0.18686 0.18945 -0.18824
O2 -0.11240 -0.12198 0.10732
O3 0.23568 -0.02551 -0.16348
O4 0.14149 0.16923 0.10605
O5 -0.39232 -0.34109 0.14372
O6 -0.18397 0.15881 0.16116
O7 0.43484 0.30488 -0.05721
O8 -0.12542 -0.12060 -0.13845
O9 0.10514 -0.23172 -0.13388
O10 0.31596 -0.31046 0.15345
O11 0.03453 0.06810 0.00010
O12 0.22095 -0.35976 0.03718
O13 -0.13680 0.15922 -0.10168
O14 -0.11556 -0.24365 0.14742
O15 -0.24454 -0.04250 0.15943
O16 0.19039 0.20107 0.19494
O17 -0.22639 -0.37980 -0.03893
O18 -0.39631 0.28605 0.05204
O19 0.19374 0.16289 -0.16920
O20 -0.34443 -0.33491 -0.16472
O21 0.10769 -0.11359 -0.09367
O22 0.12278 -0.12169 0.13562
O23 -0.03260 0.06828 0.00418
O24 0.36491 -0.31189 -0.12847
P1 0.14861 0.64504 -0.30771
P2 -0.44339 -0.01358 0.46244
P3 -0.07657 0.22307 -0.55149
P4 -0.11003 0.65101 0.30698
P5 0.10854 0.23109 0.55480
P6 0.42185 0.02434 -0.47296
Zn1 0.06038 0.09065 -0.04658
Zn2 0.02613 -0.15139 0.09144
Zn3 0.00904 -0.01963 -0.06594
Zn4 -0.06481 0.08484 0.04220
Zn5 -0.00958 -0.02021 0.06605
Zn6 -0.03401 -0.16582 -0.09481
```

For the strain xx, ε∞ xx has the slope (2.841645 − 2.820390)/0.02 = 1.0628. The slope of the inverse is −ε∞⁻¹ (slope) ε∞⁻¹. Here and for the indices, ε∞ is the unstrained one of the permittivity's run, from a mesh of 3×3×3, whose xx, yy, zz, yz, xz and xy are 2.8315, 2.8428, 2.8267, 0.0000, 0.0058, 0.0000. With the light's pairs xx, yy, zz, yz, xz and xy as rows and the strains as columns, and averaged over the symmetry, p with the atoms held is:

```
-0.133   0.001  -0.005   0.000  -0.002   0.000
-0.003  -0.198   0.031   0.000   0.001   0.000
-0.011   0.027  -0.174   0.000  -0.021   0.000
 0.000   0.000   0.000  -0.108   0.000   0.004
 0.010  -0.002  -0.014   0.000  -0.106   0.000
 0.000   0.000   0.000   0.003   0.000  -0.100
```

The strain's forces shift the atoms by the inverse of the force constants times those forces, and the Raman tensors turn the shifts into a further change of ε∞, 4π/V times their product. That adds:

```
 0.267   0.141   0.197   0.000   0.057   0.000
 0.172   0.194   0.130   0.000   0.000   0.000
 0.155   0.127   0.195   0.000   0.001   0.000
 0.000   0.000   0.000   0.052   0.000  -0.002
-0.002   0.021   0.024   0.000   0.062   0.000
 0.000   0.000   0.000  -0.001   0.000   0.046
```

So the whole tensor is:

```
 0.134   0.142   0.193   0.000   0.055   0.000
 0.168  -0.004   0.161   0.000   0.001   0.000
 0.144   0.154   0.021   0.000  -0.020   0.000
 0.000   0.000   0.000  -0.056   0.000   0.002
 0.007   0.019   0.010   0.000  -0.044   0.000
 0.000   0.000   0.000   0.002   0.000  -0.053
```

The strain yy was repeated from a mesh of 5×4×3, which returned these values of ε∞ for its two senses:

```
2.831921 2.859196 2.824801 0.000000 0.005968 0.000000
2.831987 2.827169 2.829035 0.000000 0.005629 0.000000
```

Its largest entry is p₁₃ = 0.193. The entries with the atoms held miss the crystal's symmetry by up to 0.0000, the tests of the frequencies move the ions' part by up to 0.0010, and the Raman tensors' error by up to 0.0003. That repeat moves its column by up to 0.0004. In quadrature, and rounded up, that is ±0.002. The cutoff and the size of the strains weren't tested.

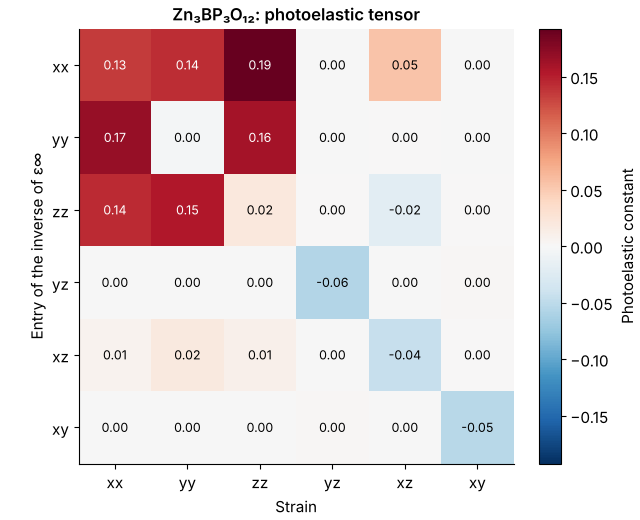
The photoelastic constants of polymorph S1 of Zn3BP3O12, with the atoms free: the change of each entry of the inverse of ε∞ for each strain.

The same stresses and forces give the elastic constants in GPa, with the atoms free:

```
 91.8   68.7   46.0    0.0  -21.9    0.0
 68.7  150.4   60.9    0.0   -3.4    0.0
 46.0   60.9  138.7    0.0   -3.5    0.0
  0.0    0.0    0.0   38.3    0.0    2.3
-21.9   -3.4   -3.5    0.0   30.8    0.0
  0.0    0.0    0.0    2.3    0.0   46.9
```

Their inverse gives the strains for a pressure of 1 GPa as -1.0560, -0.0511, -0.3685, 0.0000, -0.7971, 0.0000%. Through p, ε∞ then changes by 0.02111, 0.01921 and 0.01215 along x, y and z, and over 2n that is 0.00627, 0.00570 and 0.00361 in the index for each GPa.

Sound bends light in proportion to n⁶p²/ρv³. The density ρ is 3864 kg/m³, and the speed v of a compression along each axis, taken as √(C/ρ) with that axis's own constant, is 4875, 6240 and 5990 m/s. With the light's polarisation as rows and the sound's direction as columns, the figures in 10⁻¹⁵ s³/kg are:

```
0.91  0.49  1.01
1.46  0.00  0.71
1.05  0.57  0.01
```

That leaves out the coupling to shear waves along an axis of low symmetry.

The error bars are numerical, and rounded up. They leave out the functional's own error, which is usually the larger, and all effects of temperature.

These are this log's own runs. The modes and the unstrained crystal's tensors are from those of the earlier logs, whose wall times name their builds.

```
Our DFT code, r²SCAN+rVV10, the stress and forces of a strained cell: 38 atoms (Cc at rest), 5×4×3 k-points, 500 eV, 14 s (median of 12 runs) on one NVIDIA H100 GPU
Our DFT code, r²SCAN, ε∞ of a strained cell: 38 atoms (Cc at rest), 3×3×3 k-points, 500 eV, 42 s (median of 12 runs) on one NVIDIA H100 GPU; the unmoved cell's ε∞ took 4 s, but in a newer build
Our DFT code, r²SCAN, ε∞ of a strained cell, from a finer mesh: 38 atoms (Cc at rest), 5×4×3 k-points, 500 eV, 129 s (median of 2 runs) on one NVIDIA H100 GPU
```
